# Ideal strength: Os5Pd3, polymorph S1

Os5Pd3 is treated as an alloy, with no charges.

## Ideal strength of Os5Pd3, polymorph S1

The ideal strength is the highest stress that a perfect crystal bears before it gives way. A real one fails at its flaws far sooner, but the ideal strength sets the limit, and shows which bonds go first and whether shear or tension is the easier way to fail.

The settings and the unstrained structure are those of the elastic constants: VASP with plane waves up to 600 eV and r²SCAN+rVV10, in a cell of 16 atoms with a 17×17×2 k-mesh. In this calculation the cell at rest has no gap, so every cell's levels are filled by linear tetrahedra, whether or not its distortion opens one. There is no spin polarisation or spin–orbit coupling. A load is applied in steps, each to the last one's relaxed cell. One strain is imposed, and the other five and the atoms relax until those stresses match the unstrained cell's, to forces under 10 meV/Å, or 20 after eight points. A relaxation starts from a guess in the open learned potential PET-OMat, where that stays near the start. That guess could break a bond too soon, so where the stress falls by over 3% straight after its highest, the step is done again without it. A load ends once its stress has fallen by about 2% from its highest, or after twelve steps or 1,200 core-hours, or at a step that doesn't settle. So only the first peak is found, which may be a slip or a change of structure rather than a fracture. The first pull is across the most widely spaced planes. The cell keeps whatever symmetry the load leaves it, so a weaker way of failing that breaks that symmetry, or needs a larger cell, would be missed. The numbers of k-points and of points in the Fourier grids stay as they were, so along a stretch the k-mesh gets finer and the grids coarser.

For each point the listings have VASP's last cycle, its energy in eV and its stress, and then the largest force. The stress is in kbar, in the order xx, yy, zz, xy, yz, zx, and is positive in compression. In the tables it is multiplied by −0.1 and resolved on the load. It is the true stress, and the strain is the engineering one. Normal stresses first have the finite basis's offset taken off, which is 1.145 GPa, with tension positive, times the unstrained volume over the cell's own. The unstrained cell keeps a stress of -0.015 -0.015 -0.049 0.000 0.000 0.000 GPa, with tension positive and in the order xx, yy, zz, yz, xz, xy. Indices are the conventional cell's, and Cartesian directions refer to the frame that has x along b and z along c. The unstrained cell's last point was:

```
DAV:  13    -0.664214789009E+03    0.31341E-06   -0.57419E-07 30490   0.648E-03
   1 F= -.66421479E+03 E0= -.66421479E+03  d E =0.000000E+00
  in kB     -11.30447   -11.30447   -10.96055     0.00000     0.00000    -0.00000
```

### The pull along [0 0 −1]

In Cartesian axes the pull is along (0.00, 0.00, 1.00). Each step adds a strain of 3% to the last cell.

Step 1:

```
point 1
DAV:  41    -0.663959603377E+03    0.44148E-05   -0.10138E-05 30210   0.243E-02
   1 F= -.66395960E+03 E0= -.66395960E+03  d E =0.000000E+00
  in kB      -8.98771    -8.98771  -127.01203    -0.00000     0.00000     0.00000
  largest force 34.0 meV/Å
point 2
DAV:  23    -0.663960073416E+03    0.16100E-06   -0.24227E-06 34000   0.920E-03
   1 F= -.66396007E+03 E0= -.66396007E+03  d E =0.000000E+00
  in kB     -10.68426   -10.68426  -126.70371    -0.00000     0.00000     0.00000
  largest force 9.2 meV/Å
```

The last point's cell, positions and forces are:

```
  volume of cell :      231.87
      direct lattice vectors                 reciprocal lattice vectors
    -2.721726488  0.000000029 -0.000000003    -0.367413849 -0.212126480  0.018445078
     1.360863219 -2.357084295  0.000000000    -0.000000005 -0.424252967  0.009222539
     1.360863219  0.785694729 36.143335202    -0.000000000 -0.000000000  0.027667618

 POSITION                                       TOTAL-FORCE (eV/Angst)
 -----------------------------------------------------------------------------------
     -0.00000     -0.00000     25.93262         0.000000      0.000000     -0.008146
      1.36086     -0.78569     21.14270         0.000000      0.000000     -0.000224
     -0.00000     -1.57139     23.54754         0.000000      0.000000     -0.000030
      1.36086     -0.78569     28.31019        -0.000000     -0.000000      0.004535
     -0.00000     -1.57139     30.71258        -0.000000     -0.000000      0.009196
      1.36086     -0.78569     33.11487         0.000000      0.000000     -0.000050
     -1.36086     -0.78569      7.96462        -0.000000     -0.000000      0.000697
     -0.00000     -1.57139      1.38184        -0.000000     -0.000000      0.000854
     -1.36086     -0.78569      3.57159         0.000000      0.000000     -0.001688
     -0.00000     -1.57139      5.77716         0.000000      0.000000     -0.001557
     -1.36086     -0.78569     16.72623         0.000000      0.000000     -0.001240
     -0.00000     -1.57139     10.14344        -0.000000     -0.000000      0.000840
     -1.36086     -0.78569     12.32839         0.000000      0.000000     -0.000985
     -0.00000     -1.57139     14.53719        -0.000000     -0.000000      0.002506
     -0.00000     -1.57139     18.84920         0.000000      0.000000     -0.003897
     -0.00000     -0.00000     35.39792         0.000000      0.000000     -0.000813
 -----------------------------------------------------------------------------------
    total drift:                                0.000030      0.000021      0.003679
```

Step 2:

```
point 1
DAV:  58    -0.663264993285E+03   -0.37274E-06   -0.46994E-05 60880   0.347E-02
   1 F= -.66326499E+03 E0= -.66326499E+03  d E =0.000000E+00
  in kB      -8.99948    -8.99948  -211.27948     0.00000     0.00000    -0.00000
  largest force 38.3 meV/Å
point 2
DAV:  24    -0.663265160849E+03   -0.69792E-06   -0.45941E-06 36820   0.134E-02
   1 F= -.66326516E+03 E0= -.66326516E+03  d E =0.000000E+00
  in kB      -9.76654    -9.76654  -208.47246     0.00000     0.00000    -0.00000
  largest force 16.6 meV/Å
point 3
DAV:  22    -0.663265276325E+03    0.63040E-06   -0.37485E-06 40100   0.109E-02
   1 F= -.66326528E+03 E0= -.66326528E+03  d E =0.000000E+00
  in kB     -11.46392   -11.46392  -208.38161     0.00000     0.00000    -0.00000
  largest force 11.0 meV/Å
point 4
DAV:  20    -0.663265279655E+03    0.26573E-06   -0.21592E-06 34070   0.776E-03
   1 F= -.66326528E+03 E0= -.66326528E+03  d E =0.000000E+00
  in kB     -11.00567   -11.00567  -208.69228    -0.00000     0.00000     0.00000
  largest force 4.4 meV/Å
```

The last point's cell, positions and forces are:

```
  volume of cell :      236.79
      direct lattice vectors                 reciprocal lattice vectors
    -2.710117663 -0.000000000 -0.000000000    -0.368987669 -0.213035130  0.017907843
     1.355058832 -2.347030744 -0.000000001     0.000000000 -0.426070260  0.008953922
     1.355058832  0.782343565 37.227635300     0.000000000 -0.000000000  0.026861765

 POSITION                                       TOTAL-FORCE (eV/Angst)
 -----------------------------------------------------------------------------------
     -0.00000     -0.00000     26.67423         0.000000     -0.000000      0.000972
      1.35506     -0.78234     21.60099         0.000000     -0.000000      0.002525
     -0.00000     -1.56469     24.15169         0.000000     -0.000000      0.000404
      1.35506     -0.78234     29.19409        -0.000000      0.000000     -0.000690
      0.00000     -1.56469     31.74302         0.000000      0.000000     -0.004360
      1.35506     -0.78234     34.28398         0.000000      0.000000     -0.000153
     -1.35506     -0.78234      8.22284         0.000000      0.000000     -0.000686
      0.00000     -1.56469      1.55598        -0.000000     -0.000000      0.000900
     -1.35506     -0.78234      3.77158        -0.000000     -0.000000      0.001840
      0.00000     -1.56469      6.00927        -0.000000      0.000000     -0.001035
     -1.35506     -0.78234     17.09408         0.000000     -0.000000      0.000731
     -0.00000     -1.56469     10.42683        -0.000000     -0.000000      0.000573
     -1.35506     -0.78234     12.63882         0.000000     -0.000000      0.000551
      0.00000     -1.56469     14.87958        -0.000000      0.000000     -0.001826
     -0.00000     -1.56469     19.23737        -0.000000     -0.000000      0.002651
      0.00000     -0.00000     36.63683        -0.000000      0.000000     -0.002396
 -----------------------------------------------------------------------------------
    total drift:                                0.000113     -0.000147     -0.000551
```

The table follows the longest of each kind of bond that the unstrained crystal has, which are the contacts within 1.2 times an atom's nearest distance and under 1 Å longer than the sum of the covalent radii. Together, the steps are:

| strain (%) | stress (GPa) | energy (meV/atom) | volume (Å³/atom) | space group | longest Os–Os (Å) | longest Os–Pd (Å) | longest Pd–Pd (Å) |
| --- | --- | --- | --- | --- | --- | --- | --- |
| 0.00 | -0.049 | 0.00 | 14.232 | R3m | 2.737 | 2.725 | 2.780 |
| 3.00 | 11.546 | 15.92 | 14.492 | R3m | 2.722 | 2.780 | 2.873 |
| 6.09 | 19.768 | 59.34 | 14.800 | R3m | 2.733 | 2.835 | 2.992 |

In the relaxed steps the other five stresses stay within 0.041 GPa of the unstrained cell's. The first step's rise in stress over its strain is 386.5 GPa, where the elastic tensor, calculated separately, gives 443.8 for a very small one. The work of a step is the mean of stress times volume at its two ends, times its logarithmic strain, summed over the components. Up to step 2 that comes to 57.9 meV per atom, against a rise in energy of 59.3.

The stress was at its highest in the last relaxed step, and the next step did not finish, so that stress, 19.77 GPa at a strain of 6.1%, is only a lower bound on this path's strength.

### All the loads

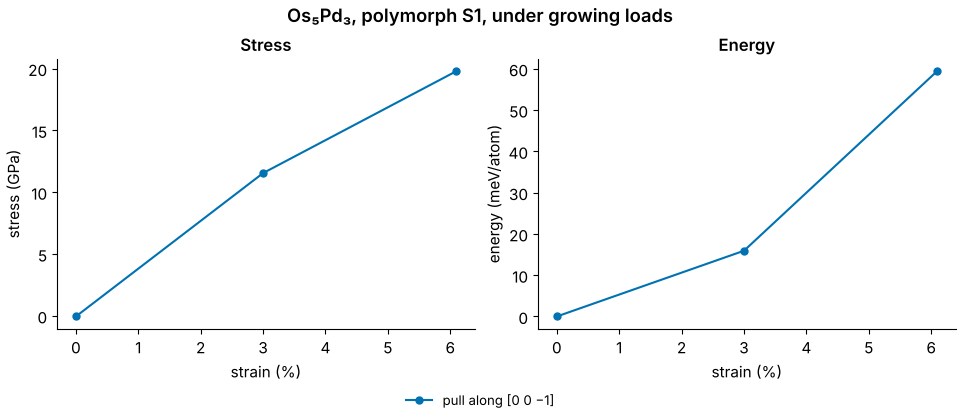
The stress (left) and the energy (right) of polymorph S1 along each load, with the other strains and the atoms relaxed at every step. A curve that ends without a peak gives only a lower bound on its strength.

The first step of 2 further loads did not finish. These strengths are for a perfect crystal at 0 K, with its symmetry kept, and along these loads alone. The weakest direction may be another, and vibrations and flaws would lower them all. Their ranges come from the steps' size alone, and leave out the k-mesh and the functional's error.
